# Charges and bonding: LuGa2W3, polymorph S1

LuGa2W3 is treated as an alloy, with no charges.

It is one ordered structure, in space group P21/m.

Bader's analysis divides space at the surfaces across which the electron density has no gradient, so that each nucleus has a basin. The basins were found in the density of all electrons, rebuilt from the projector-augmented waves, with the weights of Yu and Trinkle in critic2. The smooth valence density was then added up in them, since a grid can't resolve the cusps at the nuclei.

The cell has 24 atoms, and these vectors in Å, which fix the axes x, y and z and all fractional coordinates: a₁ = (0.0000, -4.4079, 0.0000); a₂ = (-6.5682, 0.0000, 0.0018); a₃ = (1.6436, 0.0000, -14.1686). The density is that of r²SCAN+rVV10 in VASP at 600 eV, on an 8×5×3 mesh of k-points, and is tabulated on a grid of 80×120×240 points.

```
       N       E                     dE             d eps       ncg     rms          rms(c)
DAV:   1     0.887607723383E+04    0.88761E+04   -0.16362E+05 29592   0.539E+03
DAV:   2     0.239588249057E+04   -0.64802E+04   -0.60867E+04 23776   0.155E+03
DAV:   3    -0.232221237567E+03   -0.26281E+04   -0.25258E+04 20632   0.635E+02
DAV:   4    -0.892084245340E+03   -0.65986E+03   -0.62620E+03 19400   0.277E+02
DAV:   5    -0.972324635475E+03   -0.80240E+02   -0.76413E+02 23456   0.879E+01
DAV:   6    -0.979592925715E+03   -0.72683E+01   -0.71363E+01 27744   0.214E+01    0.152E+02
DAV:   7    -0.884343280118E+03    0.95250E+02   -0.18051E+01 23376   0.175E+01    0.147E+02
DAV:   8    -0.881376335844E+03    0.29669E+01   -0.18472E+01 26952   0.168E+01    0.115E+02
DAV:   9    -0.895133217895E+03   -0.13757E+02   -0.95681E+01 21424   0.427E+01    0.280E+01
DAV:  10    -0.880846582079E+03    0.14287E+02   -0.30339E+01 25136   0.294E+01    0.166E+01
DAV:  11    -0.881149676385E+03   -0.30309E+00   -0.75513E+00 22624   0.617E+00    0.126E+01
DAV:  12    -0.881023290426E+03    0.12639E+00   -0.95579E-01 24520   0.253E+00    0.109E+01
DAV:  13    -0.880857450624E+03    0.16584E+00   -0.24408E-01 23944   0.168E+00    0.991E+00
DAV:  14    -0.880607310329E+03    0.25014E+00   -0.12076E+00 23416   0.371E+00    0.678E+00
DAV:  15    -0.880585516139E+03    0.21794E-01   -0.68089E-01 23360   0.589E+00    0.329E+00
DAV:  16    -0.880608067291E+03   -0.22551E-01   -0.20768E-01 22152   0.152E+00    0.463E+00
DAV:  17    -0.880608057572E+03    0.97188E-05   -0.16519E-02 28968   0.495E-01    0.537E+00
DAV:  18    -0.880599471010E+03    0.85866E-02   -0.51722E-03 22464   0.504E-01    0.531E+00
DAV:  19    -0.880574517476E+03    0.24954E-01   -0.12957E-01 22712   0.359E+00    0.431E+00
DAV:  20    -0.880586164660E+03   -0.11647E-01   -0.13717E-01 23008   0.192E+00    0.290E+00
DAV:  21    -0.880586100645E+03    0.64014E-04   -0.38611E-02 24400   0.832E-01    0.351E+00
DAV:  22    -0.880585536659E+03    0.56399E-03   -0.28223E-03 27264   0.146E-01    0.382E+00
DAV:  23    -0.880588653168E+03   -0.31165E-02   -0.13945E-03 24152   0.206E-01    0.412E+00
DAV:  24    -0.880634686824E+03   -0.46034E-01   -0.83048E-02 24368   0.174E+00    0.857E+00
DAV:  25    -0.880697947558E+03   -0.63261E-01   -0.94757E-02 24104   0.125E+00    0.128E+01
DAV:  26    -0.880692126590E+03    0.58210E-02   -0.21567E-02 23232   0.568E-01    0.127E+01
DAV:  27    -0.880684292557E+03    0.78340E-02   -0.17604E-03 28072   0.145E-01    0.122E+01
DAV:  28    -0.880705073824E+03   -0.20781E-01   -0.35680E-03 23856   0.307E-01    0.131E+01
DAV:  29    -0.880699163308E+03    0.59105E-02   -0.61807E-04 22208   0.117E-01    0.129E+01
DAV:  30    -0.880699850849E+03   -0.68754E-03   -0.67253E-05 21072   0.351E-02    0.129E+01
DAV:  31    -0.880699717250E+03    0.13360E-03   -0.93798E-06 12072   0.136E-02    0.129E+01
DAV:  32    -0.880622592023E+03    0.77125E-01   -0.66843E-02 24000   0.133E+00    0.944E+00
DAV:  33    -0.880579927531E+03    0.42664E-01   -0.12436E-01 23896   0.136E+00    0.508E+00
DAV:  34    -0.880578079691E+03    0.18478E-02   -0.34592E-02 25936   0.635E-01    0.471E+00
DAV:  35    -0.880579992678E+03   -0.19130E-02   -0.59784E-03 23840   0.326E-01    0.458E+00
DAV:  36    -0.880580586206E+03   -0.59353E-03   -0.49397E-04 25592   0.100E-01    0.448E+00
DAV:  37    -0.880583905011E+03   -0.33188E-02   -0.30544E-03 25256   0.328E-01    0.468E+00
DAV:  38    -0.880589811876E+03   -0.59069E-02   -0.76935E-03 26416   0.408E-01    0.587E+00
DAV:  39    -0.880592645640E+03   -0.28338E-02   -0.23750E-03 26904   0.170E-01    0.641E+00
DAV:  40    -0.880591862063E+03    0.78358E-03   -0.44051E-04 20880   0.931E-02    0.637E+00
DAV:  41    -0.880591391009E+03    0.47105E-03   -0.32692E-05 15800   0.361E-02    0.634E+00
DAV:  42    -0.880588932363E+03    0.24586E-02   -0.59617E-04 23376   0.175E-01    0.631E+00
DAV:  43    -0.880588860251E+03    0.72112E-04   -0.20886E-04 20832   0.558E-02    0.633E+00
DAV:  44    -0.880583368511E+03    0.54917E-02   -0.37374E-03 24584   0.575E-01    0.632E+00
DAV:  45    -0.880575983566E+03    0.73849E-02   -0.15116E-02 24920   0.857E-01    0.545E+00
DAV:  46    -0.880576160480E+03   -0.17691E-03   -0.50114E-03 23952   0.296E-01    0.511E+00
DAV:  47    -0.880576642433E+03   -0.48195E-03   -0.38976E-04 24544   0.152E-01    0.513E+00
DAV:  48    -0.880575582889E+03    0.10595E-02   -0.19713E-03 23992   0.537E-01    0.457E+00
DAV:  49    -0.880576741331E+03   -0.11584E-02   -0.42945E-03 23008   0.413E-01    0.414E+00
DAV:  50    -0.880577689896E+03   -0.94856E-03   -0.15772E-03 25216   0.227E-01    0.427E+00
DAV:  51    -0.880577728474E+03   -0.38578E-04   -0.27342E-04 22784   0.517E-02    0.425E+00
DAV:  52    -0.880576403799E+03    0.13247E-02   -0.71328E-04 23600   0.250E-01    0.389E+00
DAV:  53    -0.880576306412E+03    0.97387E-04   -0.17145E-04 23400   0.727E-02    0.378E+00
DAV:  54    -0.880577078942E+03   -0.77253E-03   -0.51502E-04 24320   0.210E-01    0.392E+00
DAV:  55    -0.880576901055E+03    0.17789E-03   -0.10431E-03 23872   0.530E-01    0.365E+00
DAV:  56    -0.880576064708E+03    0.83635E-03   -0.16345E-03 23648   0.205E-01    0.355E+00
DAV:  57    -0.880575447535E+03    0.61717E-03   -0.13389E-03 24576   0.503E-01    0.341E+00
DAV:  58    -0.880575485185E+03   -0.37649E-04   -0.81928E-04 24192   0.229E-01    0.339E+00
DAV:  59    -0.880574895093E+03    0.59009E-03   -0.70861E-04 24024   0.325E-01    0.333E+00
DAV:  60    -0.880573719914E+03    0.11752E-02   -0.66829E-04 21968   0.605E-01    0.307E+00
DAV:  61    -0.880572727459E+03    0.99246E-03   -0.10872E-03 23744   0.397E-01    0.264E+00
DAV:  62    -0.880573278979E+03   -0.55152E-03   -0.59764E-04 23152   0.461E-01    0.273E+00
DAV:  63    -0.880573395574E+03   -0.11659E-03   -0.24541E-04 20920   0.197E-01    0.274E+00
DAV:  64    -0.880573063109E+03    0.33247E-03   -0.18795E-04 17088   0.125E-01    0.259E+00
DAV:  65    -0.880572413581E+03    0.64953E-03   -0.34505E-04 21656   0.347E-01    0.239E+00
DAV:  66    -0.880572188668E+03    0.22491E-03   -0.23676E-04 21120   0.131E-01    0.225E+00
DAV:  67    -0.880571261334E+03    0.92733E-03   -0.25963E-03 23552   0.746E-01    0.183E+00
DAV:  68    -0.880571328665E+03   -0.67331E-04   -0.12649E-03 21744   0.229E-01    0.172E+00
DAV:  69    -0.880571345182E+03   -0.16517E-04   -0.12477E-04 17064   0.447E-02    0.171E+00
DAV:  70    -0.880571315193E+03    0.29989E-04   -0.53394E-05 15976   0.257E-01    0.161E+00
DAV:  71    -0.880571153421E+03    0.16177E-03   -0.46184E-04 23960   0.311E-01    0.130E+00
DAV:  72    -0.880570959702E+03    0.19372E-03   -0.78927E-04 22904   0.448E-01    0.118E+00
DAV:  73    -0.880570865741E+03    0.93961E-04   -0.46377E-04 24296   0.447E-01    0.940E-01
DAV:  74    -0.880570986710E+03   -0.12097E-03   -0.25134E-04 19672   0.221E-01    0.780E-01
DAV:  75    -0.880571123244E+03   -0.13653E-03   -0.39485E-04 20904   0.143E-01    0.676E-01
DAV:  76    -0.880571215816E+03   -0.92572E-04   -0.10189E-04 17848   0.196E-01    0.637E-01
DAV:  77    -0.880571317706E+03   -0.10189E-03   -0.14838E-04 19584   0.135E-01    0.484E-01
DAV:  78    -0.880571415684E+03   -0.97978E-04   -0.10605E-04 19632   0.158E-01    0.467E-01
DAV:  79    -0.880571518679E+03   -0.10299E-03   -0.98370E-05 19632   0.811E-02    0.479E-01
DAV:  80    -0.880571657708E+03   -0.13903E-03   -0.33254E-05 13792   0.113E-01    0.461E-01
DAV:  81    -0.880571809129E+03   -0.15142E-03   -0.33330E-05 13912   0.126E-01    0.472E-01
DAV:  82    -0.880571830714E+03   -0.21585E-04   -0.11168E-04 16288   0.341E-02    0.480E-01
DAV:  83    -0.880571860591E+03   -0.29877E-04   -0.85822E-06 10712   0.274E-02    0.476E-01
DAV:  84    -0.880571831390E+03    0.29201E-04   -0.29938E-06  9328   0.303E-02    0.474E-01
DAV:  85    -0.880571823626E+03    0.77645E-05   -0.30852E-06  9256   0.967E-03    0.470E-01
DAV:  86    -0.880571876170E+03   -0.52544E-04   -0.30951E-06  9248   0.348E-02    0.475E-01
DAV:  87    -0.880572385287E+03   -0.50912E-03   -0.19038E-04 15488   0.368E-01    0.475E-01
DAV:  88    -0.880572467342E+03   -0.82055E-04   -0.20179E-04 19712   0.634E-02    0.460E-01
DAV:  89    -0.880572486593E+03   -0.19251E-04   -0.24837E-05 14632   0.230E-02    0.457E-01
DAV:  90    -0.880572592938E+03   -0.10634E-03   -0.38492E-06  9232   0.432E-02    0.463E-01
DAV:  91    -0.880572923811E+03   -0.33087E-03   -0.41367E-05 12960   0.144E-01    0.475E-01
DAV:  92    -0.880573055941E+03   -0.13213E-03   -0.65109E-05 16600   0.601E-02    0.495E-01
DAV:  93    -0.880573093430E+03   -0.37489E-04   -0.31589E-05 11896   0.224E-02    0.500E-01
DAV:  94    -0.880572851176E+03    0.24225E-03   -0.27440E-05 12208   0.118E-01    0.480E-01
DAV:  95    -0.880572864219E+03   -0.13043E-04   -0.14117E-05 10960   0.159E-02    0.479E-01
DAV:  96    -0.880572858890E+03    0.53296E-05   -0.25713E-06  9240   0.685E-03
   1 F= -.88057286E+03 E0= -.88056012E+03  d E =-.254820E-01
```

This is critic2's table, with the atoms in order of atomic number. Volumes are in bohr³, each of 0.14818 Å³. The last column has the valence electrons in each basin, and the columns cp, ncp and mult, which label the sites, aren't used. Nor are Pop and Lap, the sums of the whole density and its Laplacian, which the cusps spoil.

```
* Integrated atomic properties
# Integrable properties 1 to 4
# Id   cp   ncp   Name  Z   mult     Volume            Pop             Lap          electrons
  1    1    1      Ga   31  --   1.18034456E+02  3.52774007E+01 -5.03786571E-01  1.37830463E+01
  2    2    2      Ga   31  --   1.34003437E+02  3.55354342E+01  1.29530243E+00  1.35435467E+01
  3    3    1      Ga   31  --   1.18034456E+02  3.52774007E+01 -5.03786571E-01  1.37830463E+01
  4    4    2      Ga   31  --   1.34003437E+02  3.55354342E+01  1.29530243E+00  1.35435467E+01
  5    5    3      Ga   31  --   1.18274014E+02  5.08610070E+01  5.74104016E+00  1.37844833E+01
  6    6    4      Ga   31  --   1.33726526E+02  3.14414125E+01 -4.75265915E+00  1.35416338E+01
  7    7    3      Ga   31  --   1.18274014E+02  5.08610070E+01  5.74104016E+00  1.37844833E+01
  8    8    4      Ga   31  --   1.33726526E+02  3.14414125E+01 -4.75265914E+00  1.35416338E+01
  9    9    5      Lu   71  --   1.01717425E+02  6.73446537E+01  1.08411682E+00  2.35443729E+01
  10   10   6      Lu   71  --   1.00178747E+02  6.85370155E+01  2.43346574E-01  2.35480882E+01
  11   11   6      Lu   71  --   1.00178747E+02  6.85370155E+01  2.43346573E-01  2.35480882E+01
  12   12   5      Lu   71  --   1.01717425E+02  6.73446537E+01  1.08411682E+00  2.35443729E+01
  13   13   7      W    74  --   1.06090952E+02  7.36745362E+01 -2.09831712E-01  1.39293433E+01
  14   14   8      W    74  --   1.12469877E+02  7.38978729E+01  3.85698787E-01  1.40700379E+01
  15   15   8      W    74  --   1.12469877E+02  7.38978729E+01  3.85698787E-01  1.40700379E+01
  16   16   7      W    74  --   1.06090952E+02  7.36745362E+01 -2.09831712E-01  1.39293433E+01
  17   17   9      W    74  --   1.20990539E+02  7.25235099E+01  1.89610886E-01  1.41314517E+01
  18   18   9      W    74  --   1.20990539E+02  7.25235099E+01  1.89610886E-01  1.41314517E+01
  19   19   10     W    74  --   1.06150800E+02  7.33718633E+01  5.37005335E-01  1.39303937E+01
  20   20   11     W    74  --   1.11329842E+02  7.25375108E+01 -2.44028436E+00  1.40592321E+01
  21   21   11     W    74  --   1.11329842E+02  7.25375108E+01 -2.44028436E+00  1.40592321E+01
  22   22   10     W    74  --   1.06150800E+02  7.33718633E+01  5.37005335E-01  1.39303937E+01
  23   23   12     W    74  --   1.21126087E+02  7.28171946E+01 -1.56955921E+00  1.41343751E+01
  24   24   12     W    74  --   1.21126087E+02  7.28171946E+01 -1.56955921E+00  1.41343751E+01
------------------------------------------------------------------------------------------------
  Sum                            2.76818540E+03  1.45563882E+03 -7.07032211E-11  3.72000010E+02
```

critic2 took 6.8 s, reading the grids included, with 16 threads (AMD EPYC).

The basins hold 372.000 of the cell's 372 valence electrons, and fill 410.20 of its 410.20 Å³. An atom's charge is the valence count that the calculation gives it, less the electrons N in its basin. Its radius is that of a sphere of the basin's volume.

| Site | Atoms | Fractional position | Valence | N | Charge (e) | Volume (Å³) | Radius (Å) |
| --- | --- | --- | --- | --- | --- | --- | --- |
| Lu1 | 2 | 0.750 0.787 0.149 | 25 | 23.544 | +1.456 | 15.07 | 1.53 |
| Lu2 | 2 | 0.250 0.713 0.851 | 25 | 23.548 | +1.452 | 14.84 | 1.52 |
| Ga1 | 2 | 0.250 0.556 0.212 | 13 | 13.783 | -0.783 | 17.49 | 1.61 |
| Ga2 | 2 | 0.750 0.535 0.962 | 13 | 13.543 | -0.543 | 19.86 | 1.68 |
| Ga3 | 2 | 0.250 0.050 0.212 | 13 | 13.784 | -0.784 | 17.53 | 1.61 |
| Ga4 | 2 | 0.750 0.946 0.962 | 13 | 13.542 | -0.542 | 19.82 | 1.68 |
| W1 | 2 | 0.250 0.625 0.501 | 14 | 13.929 | +0.071 | 15.72 | 1.55 |
| W2 | 2 | 0.250 0.338 0.350 | 14 | 14.070 | -0.070 | 16.67 | 1.58 |
| W3 | 2 | 0.750 0.585 0.339 | 14 | 14.132 | -0.132 | 17.93 | 1.62 |
| W4 | 2 | 0.250 0.126 0.502 | 14 | 13.930 | +0.070 | 15.73 | 1.55 |
| W5 | 2 | 0.250 0.838 0.351 | 14 | 14.059 | -0.059 | 16.50 | 1.58 |
| W6 | 2 | 0.750 0.085 0.339 | 14 | 14.134 | -0.134 | 17.95 | 1.62 |

For an error bar the charges were found again in r²SCAN with lighter settings: 500 eV, a 5×4×2 mesh, a grid of 64×96×200 points and no rVV10.

```
* Integrated atomic properties
# Integrable properties 1 to 4
# Id   cp   ncp   Name  Z   mult     Volume            Pop             Lap          electrons
  1    1    1      Ga   31  --   1.18174190E+02  3.04043348E+01  3.36736208E-01  1.37856093E+01
  2    2    2      Ga   31  --   1.34158158E+02  3.02703076E+01  1.36273712E-01  1.35459935E+01
  3    3    1      Ga   31  --   1.18174190E+02  3.04043348E+01  3.36736208E-01  1.37856093E+01
  4    4    2      Ga   31  --   1.34158158E+02  3.02703076E+01  1.36273712E-01  1.35459935E+01
  5    5    3      Ga   31  --   1.18506233E+02  3.06845168E+01 -1.05331448E+00  1.37896137E+01
  6    6    4      Ga   31  --   1.33902612E+02  3.05473629E+01 -2.14171783E+00  1.35445449E+01
  7    7    3      Ga   31  --   1.18506233E+02  3.06845168E+01 -1.05331448E+00  1.37896137E+01
  8    8    4      Ga   31  --   1.33902612E+02  3.05473629E+01 -2.14171783E+00  1.35445449E+01
  9    9    5      Lu   71  --   1.01533687E+02  6.75981055E+01 -2.52343107E-01  2.35402209E+01
  10   10   6      Lu   71  --   9.99326240E+01  6.91824268E+01  1.56983028E+00  2.35452676E+01
  11   11   6      Lu   71  --   9.99326240E+01  6.91824268E+01  1.56983028E+00  2.35452676E+01
  12   12   5      Lu   71  --   1.01533687E+02  6.75981055E+01 -2.52343108E-01  2.35402209E+01
  13   13   7      W    74  --   1.06119598E+02  7.78638144E+01 -1.07998924E+00  1.39298079E+01
  14   14   8      W    74  --   1.12398916E+02  7.47624307E+01 -1.10753946E+00  1.40698454E+01
  15   15   8      W    74  --   1.12398916E+02  7.47624307E+01 -1.10753946E+00  1.40698454E+01
  16   16   7      W    74  --   1.06119598E+02  7.78638144E+01 -1.07998924E+00  1.39298079E+01
  17   17   9      W    74  --   1.20876797E+02  8.26886363E+01  2.44955216E+00  1.41274879E+01
  18   18   9      W    74  --   1.20876797E+02  8.26886363E+01  2.44955216E+00  1.41274879E+01
  19   19   10     W    74  --   1.06164385E+02  7.73048000E+01 -6.60370849E-01  1.39301023E+01
  20   20   11     W    74  --   1.11332622E+02  7.32138118E+01 -7.89434536E-02  1.40614459E+01
  21   21   11     W    74  --   1.11332622E+02  7.32138118E+01 -7.89434538E-02  1.40614459E+01
  22   22   10     W    74  --   1.06164385E+02  7.73048000E+01 -6.60370848E-01  1.39301023E+01
  23   23   12     W    74  --   1.20992880E+02  8.54438948E+01  1.88182607E+00  1.41300737E+01
  24   24   12     W    74  --   1.20992880E+02  8.54438948E+01  1.88182607E+00  1.41300737E+01
------------------------------------------------------------------------------------------------
  Sum                            2.76818540E+03  1.45992888E+03 -3.23534532E-11  3.72000026E+02
```

critic2 took 4.6 s, reading the grids included, with 16 threads (AMD EPYC).

The error bar is the size of the change in each element's mean. It covers the settings, but neither the functional nor the choice of how to divide space.

| Element | First run (e) | Lighter settings (e) | ± |
| --- | --- | --- | --- |
| Lu | +1.454 | +1.457 | 0.004 |
| Ga | -0.663 | -0.666 | 0.003 |
| W | -0.042 | -0.041 | 0.001 |

Hirshfeld's rule divides space otherwise. It shares the density at each point among the atoms in proportion to their free, neutral densities, and usually gives smaller charges. Here it was applied to the smooth valence density of the first run.

```
* Integrated atomic properties
# Integrable properties 1 to 4
# Id   cp   ncp   Name  Z   mult     Volume            Pop             Lap          electrons
  1    1    1      Ga   31  --   9.55846027E+01  3.45509644E+01 -6.74544912E-01  1.30776474E+01
  2    2    2      Ga   31  --   1.12185722E+02  3.50177291E+01 -4.96630545E-01  1.30480776E+01
  3    3    1      Ga   31  --   9.55846027E+01  3.45509644E+01 -6.74544912E-01  1.30776474E+01
  4    4    2      Ga   31  --   1.12185722E+02  3.50177291E+01 -4.96630545E-01  1.30480776E+01
  5    5    3      Ga   31  --   9.55850171E+01  5.01329347E+01 -1.02891625E+00  1.30772727E+01
  6    6    4      Ga   31  --   1.12146247E+02  3.09247226E+01 -4.07985345E-01  1.30476498E+01
  7    7    3      Ga   31  --   9.55850171E+01  5.01329347E+01 -1.02891625E+00  1.30772727E+01
  8    8    4      Ga   31  --   1.12146247E+02  3.09247226E+01 -4.07985345E-01  1.30476498E+01
  9    9    5      Lu   71  --   1.49875228E+02  6.86913329E+01  1.22828201E+00  2.48248722E+01
  10   10   6      Lu   71  --   1.45983084E+02  6.98891281E+01  1.24457532E+00  2.48324113E+01
  11   11   6      Lu   71  --   1.45983084E+02  6.98891281E+01  1.24457532E+00  2.48324113E+01
  12   12   5      Lu   71  --   1.49875228E+02  6.86913329E+01  1.22828201E+00  2.48248722E+01
  13   13   7      W    74  --   1.07281915E+02  7.37288943E+01 -6.21473872E-04  1.39840185E+01
  14   14   8      W    74  --   1.11944932E+02  7.38580683E+01  1.12982122E-01  1.40379304E+01
  15   15   8      W    74  --   1.11944932E+02  7.38580683E+01  1.12982123E-01  1.40379304E+01
  16   16   7      W    74  --   1.07281915E+02  7.37288943E+01 -6.21473852E-04  1.39840185E+01
  17   17   9      W    74  --   1.17366255E+02  7.23990319E+01 -7.99054989E-02  1.40225789E+01
  18   18   9      W    74  --   1.17366255E+02  7.23990319E+01 -7.99054990E-02  1.40225789E+01
  19   19   10     W    74  --   1.07310512E+02  7.34246559E+01  5.87156701E-04  1.39835663E+01
  20   20   11     W    74  --   1.11392544E+02  7.25113368E+01  1.41997757E-01  1.40405296E+01
  21   21   11     W    74  --   1.11392544E+02  7.25113368E+01  1.41997756E-01  1.40405296E+01
  22   22   10     W    74  --   1.07310512E+02  7.34246559E+01  5.87156701E-04  1.39835663E+01
  23   23   12     W    74  --   1.17436643E+02  7.26906121E+01 -3.98203346E-02  1.40234502E+01
  24   24   12     W    74  --   1.17436643E+02  7.26906121E+01 -3.98203346E-02  1.40234502E+01
------------------------------------------------------------------------------------------------
  Sum                            2.76818540E+03  1.45563882E+03 -6.75294286E-10  3.72000010E+02
```

critic2 took 28.4 s, reading the grids included, with 16 threads (AMD EPYC).

| Element | Valence | Mean N | Hirshfeld charge (e) | Bader charge (e) |
| --- | --- | --- | --- | --- |
| Lu | 25 | 24.829 | +0.171 | +1.454 |
| Ga | 13 | 13.063 | -0.063 | -0.663 |
| W | 14 | 14.015 | -0.015 | -0.042 |

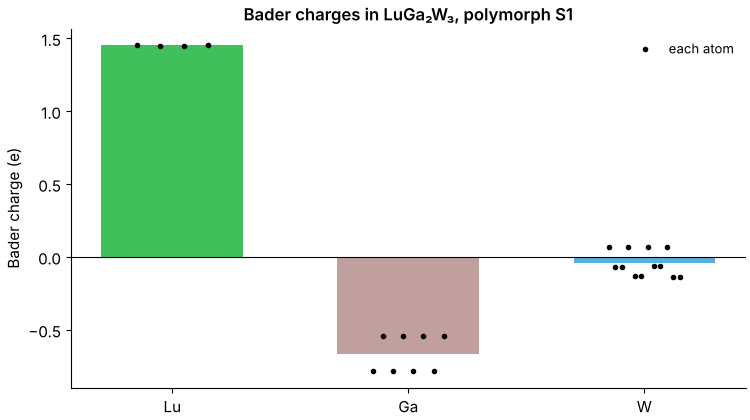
The Bader charge of each atom (dots) and each element's mean (bars).

Neighbours are pairs with no third atom in the sphere that they span, and within 1.2 times either atom's nearest distance, with each distance scaled by the two covalent radii. A contact with under a fifth of the density of the densest one between the same elements is left out, as is one whose line dips twice. Along each pair's straight line the density of all electrons was interpolated, and its least value found. That lies close to the bond critical point of an unbent bond. It is low where closed shells touch, and higher where electrons are shared. Its place divides the distance into two radii.

| Pair | Distance (Å) | In the cell | Least density (e/Å³) | First radius (Å) | Second radius (Å) |
| --- | --- | --- | --- | --- | --- |
| W4–W5 | 2.693 | 2 | 0.456 | 1.35 | 1.35 |
| W1–W5 | 2.694 | 2 | 0.457 | 1.35 | 1.35 |
| W1–W2 | 2.697 | 2 | 0.454 | 1.35 | 1.35 |
| W2–W4 | 2.699 | 2 | 0.452 | 1.35 | 1.35 |
| W1–W1 | 2.746 | 2 | 0.413 | 1.37 | 1.37 |
| W1–W4 | 2.749 | 4 | 0.411 | 1.37 | 1.37 |
| W4–W4 | 2.752 | 2 | 0.408 | 1.38 | 1.38 |
| W2–W3 | 2.753 | 4 | 0.424 | 1.38 | 1.38 |
| W3–W5 | 2.753 | 4 | 0.423 | 1.38 | 1.38 |
| W5–W6 | 2.753 | 4 | 0.423 | 1.38 | 1.38 |
| W2–W6 | 2.754 | 4 | 0.423 | 1.38 | 1.38 |
| W3–W4 | 2.788 | 2 | 0.399 | 1.39 | 1.39 |
| W1–W3 | 2.791 | 2 | 0.396 | 1.40 | 1.40 |
| W4–W6 | 2.792 | 2 | 0.395 | 1.40 | 1.40 |
| W1–W6 | 2.793 | 2 | 0.394 | 1.40 | 1.40 |
| W4–W5 | 3.038 | 4 | 0.292 | 1.49 | 1.55 |
| W1–W2 | 3.045 | 4 | 0.290 | 1.49 | 1.55 |
| W1–W3 | 3.185 | 4 | 0.262 | 1.59 | 1.59 |
| W4–W6 | 3.185 | 4 | 0.261 | 1.59 | 1.59 |
| W3–W6 | 3.282 | 2 | 0.242 | 1.64 | 1.64 |
| W3–W6 | 3.287 | 2 | 0.242 | 1.64 | 1.64 |
| Ga1–Ga2 | 2.494 | 2 | 0.377 | 1.25 | 1.25 |
| Ga3–Ga4 | 2.496 | 2 | 0.376 | 1.25 | 1.25 |
| Ga4–Ga4 | 2.518 | 2 | 0.358 | 1.26 | 1.26 |
| Ga2–Ga2 | 2.519 | 2 | 0.358 | 1.26 | 1.26 |
| Ga2–Ga4 | 2.699 | 2 | 0.296 | 1.35 | 1.35 |
| Ga1–W5 | 2.545 | 2 | 0.409 | 1.20 | 1.35 |
| Ga3–W5 | 2.545 | 2 | 0.409 | 1.20 | 1.35 |
| Ga1–W2 | 2.565 | 2 | 0.397 | 1.21 | 1.36 |
| Ga3–W2 | 2.566 | 2 | 0.397 | 1.21 | 1.36 |
| Ga1–W3 | 2.843 | 4 | 0.284 | 1.45 | 1.39 |
| Ga3–W6 | 2.843 | 4 | 0.283 | 1.45 | 1.39 |
| Lu2–W6 | 3.153 | 2 | 0.187 | 1.45 | 1.70 |
| Lu2–W3 | 3.153 | 2 | 0.186 | 1.45 | 1.70 |
| Lu1–W6 | 3.158 | 2 | 0.189 | 1.45 | 1.71 |
| Lu1–W3 | 3.159 | 2 | 0.188 | 1.45 | 1.71 |
| Lu2–W2 | 3.600 | 4 | 0.155 | 1.51 | 2.09 |
| Lu1–W5 | 3.615 | 4 | 0.154 | 1.52 | 2.10 |
| Lu1–Ga3 | 2.880 | 4 | 0.201 | 1.41 | 1.47 |
| Lu1–Ga1 | 2.881 | 4 | 0.200 | 1.41 | 1.47 |
| Lu2–Ga3 | 2.903 | 4 | 0.198 | 1.42 | 1.48 |
| Lu2–Ga1 | 2.903 | 4 | 0.198 | 1.42 | 1.48 |
| Lu1–Ga4 | 2.966 | 2 | 0.178 | 1.45 | 1.51 |
| Lu1–Ga2 | 2.966 | 2 | 0.178 | 1.45 | 1.51 |
| Lu2–Ga4 | 3.029 | 4 | 0.160 | 1.45 | 1.58 |
| Lu2–Ga2 | 3.030 | 4 | 0.160 | 1.45 | 1.58 |
| Lu2–Ga4 | 3.279 | 2 | 0.135 | 1.54 | 1.74 |
| Lu2–Ga2 | 3.282 | 2 | 0.134 | 1.54 | 1.74 |
| Lu1–Ga2 | 3.327 | 4 | 0.127 | 1.53 | 1.80 |
| Lu1–Ga4 | 3.328 | 4 | 0.127 | 1.53 | 1.80 |
| Lu1–Lu2 | 3.283 | 2 | 0.141 | 1.64 | 1.64 |
| Lu1–Lu2 | 3.286 | 2 | 0.141 | 1.64 | 1.64 |

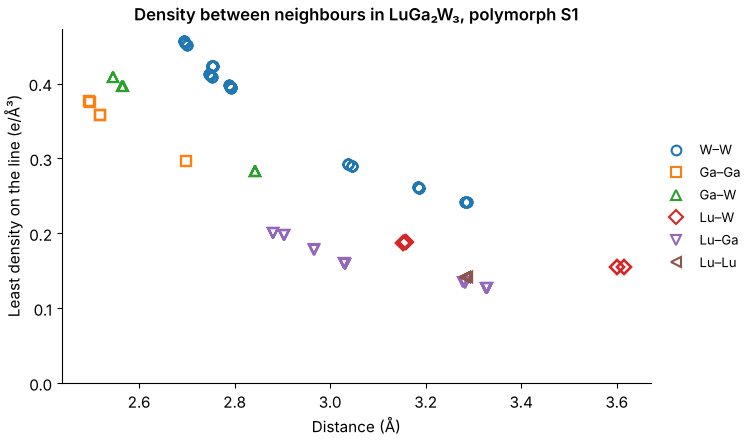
The least electron density on the straight line between each pair of neighbours, against their distance.

This is the density in e/Å³ along the densest contact of each pair of elements, against the share of the way from the first atom to the second.

| Share | W–W, 2.69 Å | Ga–Ga, 2.49 Å | Ga–W, 2.54 Å | Lu–W, 3.16 Å | Lu–Ga, 2.88 Å | Lu–Lu, 3.29 Å |
| --- | --- | --- | --- | --- | --- | --- |
| 0.15 | 25.1 | 24 | 22.3 | 13.8 | 20 | 11.9 |
| 0.20 | 8.86 | 7.4 | 6.73 | 4.91 | 6.85 | 4.23 |
| 0.25 | 3.98 | 2.46 | 2.24 | 1.93 | 2.92 | 1.62 |
| 0.30 | 1.85 | 1.05 | 0.987 | 0.776 | 1.24 | 0.64 |
| 0.35 | 0.969 | 0.61 | 0.597 | 0.361 | 0.56 | 0.294 |
| 0.40 | 0.621 | 0.451 | 0.459 | 0.222 | 0.3 | 0.183 |
| 0.45 | 0.49 | 0.392 | 0.412 | 0.19 | 0.213 | 0.149 |
| 0.50 | 0.457 | 0.377 | 0.419 | 0.196 | 0.202 | 0.141 |
| 0.55 | 0.49 | 0.391 | 0.492 | 0.226 | 0.226 | 0.148 |
| 0.60 | 0.619 | 0.449 | 0.696 | 0.291 | 0.276 | 0.182 |
| 0.65 | 0.961 | 0.605 | 1.19 | 0.446 | 0.371 | 0.293 |
| 0.70 | 1.84 | 1.04 | 2.37 | 0.855 | 0.584 | 0.637 |
| 0.75 | 3.95 | 2.45 | 4.98 | 2 | 1.23 | 1.61 |
| 0.80 | 8.83 | 7.39 | 10.8 | 5.09 | 3.67 | 4.23 |
| 0.85 | 25.1 | 24 | 31.9 | 13.7 | 13.9 | 11.9 |

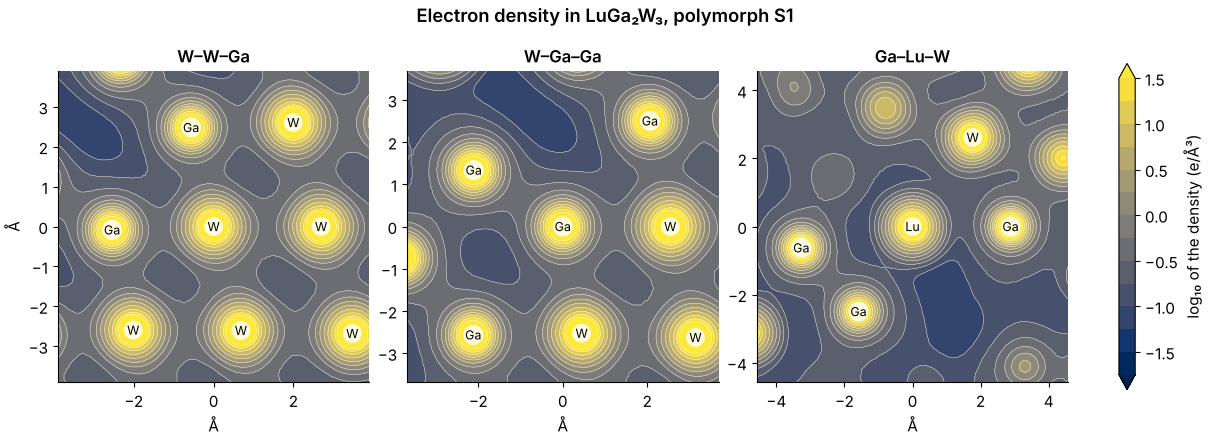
The density of all electrons in planes through W–W–Ga, W–Ga–Ga and Ga–Lu–W, with contours a quarter of a decade apart. Atoms within 0.35 Å of a plane are labelled.

The electron localisation function, ELF, is near 1 where electrons pair, 0.5 in a uniform gas, and near 0 between closed shells. It was found from the smooth valence orbitals on a grid of 28×40×90 points, so it is only qualitative near a nucleus, and means nothing inside the cores. These are its values along the same lines.

| Share | W–W | Ga–Ga | Ga–W | Lu–W | Lu–Ga | Lu–Lu |
| --- | --- | --- | --- | --- | --- | --- |
| 0.25 | 0.75 | 0.16 | 0.18 | 0.55 | 0.61 | 0.51 |
| 0.30 | 0.56 | 0.21 | 0.22 | 0.34 | 0.46 | 0.31 |
| 0.35 | 0.38 | 0.23 | 0.24 | 0.16 | 0.25 | 0.15 |
| 0.40 | 0.32 | 0.31 | 0.31 | 0.11 | 0.12 | 0.11 |
| 0.45 | 0.36 | 0.48 | 0.38 | 0.16 | 0.11 | 0.15 |
| 0.50 | 0.39 | 0.56 | 0.33 | 0.27 | 0.20 | 0.19 |
| 0.55 | 0.36 | 0.48 | 0.28 | 0.28 | 0.35 | 0.15 |
| 0.60 | 0.31 | 0.32 | 0.30 | 0.25 | 0.39 | 0.10 |
| 0.65 | 0.36 | 0.23 | 0.43 | 0.26 | 0.28 | 0.14 |
| 0.70 | 0.54 | 0.21 | 0.64 | 0.37 | 0.22 | 0.30 |
| 0.75 | 0.74 | 0.16 | 0.79 | 0.62 | 0.21 | 0.50 |

| Pair | Mean ELF where the density is least |
| --- | --- |
| W–W | 0.40 |
| Ga–Ga | 0.57 |
| Ga–W | 0.33 |
| Lu–W | 0.19 |
| Lu–Ga | 0.16 |
| Lu–Lu | 0.19 |

Its maxima above 0.6 that lie over 0.45 Å from every nucleus mark bonding pairs, lone pairs, or the closed outer shell of an anion or a cation. One this close to a heavy atom can lie inside its core. In a void with almost no density the function is unreliable. This is the highest beside each site.

| Nearest site | ELF | Fractional position | Distance (Å) | Next nearest | Its distance (Å) |
| --- | --- | --- | --- | --- | --- |
| W1 | 0.85 | 0.250 0.575 0.522 | 0.47 | W3 | 2.34 |
| W4 | 0.85 | 0.750 0.925 0.478 | 0.47 | W6 | 2.34 |
| W5 | 0.85 | 0.250 0.800 0.322 | 0.45 | Ga1 | 2.11 |
| Lu1 | 0.70 | 0.643 0.800 0.156 | 0.49 | Ga3 | 2.46 |
| Lu2 | 0.70 | 0.143 0.700 0.833 | 0.54 | Ga1 | 2.45 |
| Ga3 | 0.61 | 0.893 0.050 0.211 | 1.57 | W6 | 1.92 |
| Ga1 | 0.60 | 0.107 0.450 0.789 | 1.57 | W3 | 1.92 |

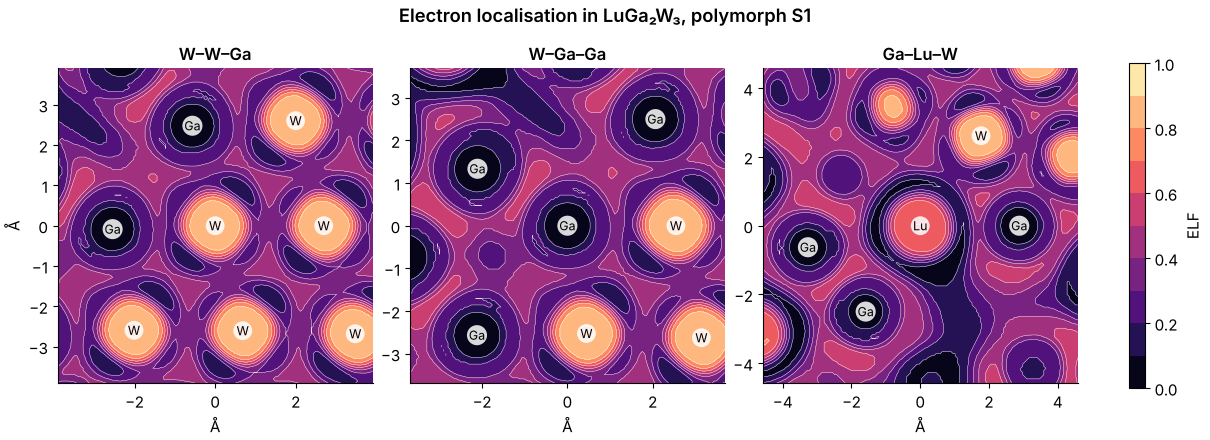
The electron localisation function of the valence electrons in planes through W–W–Ga, W–Ga–Ga and Ga–Lu–W. Atoms within 0.35 Å of a plane are labelled, and values inside their cores mean nothing. Any specks or ragged edges where the density is low are numerical noise.

VASP averages an electron's electrostatic energy in the smooth density over a small sphere round each nucleus. Between atoms of one element, a lower energy tends to bind the core electrons more tightly. It isn't a core level, which also feels exchange and correlation, and the true shape of the atom's own shells inside its sphere. So calculated core levels can split by more or less. These are VASP's values in eV, with the atoms in order of atomic number.

```
 average (electrostatic) potential at core
       1-111.8113       2-112.4153       3-111.8113       4-112.4153       5-111.8167
       6-112.3593       7-111.8167       8-112.3593       9 -34.1633      10 -34.1161
      11 -34.1161      12 -34.1633      13 -94.7674      14 -94.6393      15 -94.6393
      16 -94.7674      17 -94.7119      18 -94.7119      19 -94.7735      20 -94.6366
      21 -94.6366      22 -94.7735      23 -94.7060      24 -94.7060
```

| Site | Energy at the core (eV) | Below the element's mean (eV) | Madelung potential of the Bader charges (V) |
| --- | --- | --- | --- |
| Lu1 | -34.163 | +0.02 | -9.30 |
| Lu2 | -34.116 | -0.02 | -9.43 |
| Ga1 | -111.811 | -0.29 | +7.18 |
| Ga2 | -112.415 | +0.31 | +6.14 |
| Ga3 | -111.817 | -0.28 | +7.19 |
| Ga4 | -112.359 | +0.26 | +6.13 |
| W1 | -94.767 | +0.06 | -3.15 |
| W2 | -94.639 | -0.07 | -2.27 |
| W3 | -94.712 | +0.01 | -0.64 |
| W4 | -94.773 | +0.07 | -3.14 |
| W5 | -94.637 | -0.07 | -2.38 |
| W6 | -94.706 | 0.00 | -0.62 |

The Madelung potentials are Ewald sums over point charges at the other nuclei. A higher one binds electrons more tightly, but it leaves out the atom's own charge and the shapes of its neighbours, so it need not follow small shifts. Their energy, E = ½ Σ qV, is -1.88 eV per atom with the Bader charges.
